# Thermoelectric transport: La2Cr5O18, polymorph S2

The bands are VASP's, in r²SCAN, with a Hubbard U where the polymorph has one.

The nominal charges in La2Cr5O18 are La +3, Cr +6 and O -2.

## Thermoelectric transport in La2Cr5O18 (S2)

The values are those of state S2, which stands for the polymorph. The bands, and any rates of scattering, are those of the calculation of the carriers.

### From the bands alone

The Seebeck coefficient S is the mean entropy that a carrier takes with it, over its charge. It depends on how the time between collisions changes with energy, and not on its size, so with few carriers, all of one kind, the bands nearly settle it. Rigid bands are filled to each doping. Two simple models show how much it hangs on the scattering: one time for all carriers, and a rate in proportion to the density of states, as sound waves give. σ/τ is the conductivity for each second of that one time. A mean S is tr(σS)/tr σ, in which each direction counts by its conductivity, so off-diagonal terms can put it outside the three entries shown. The second model's rate can turn the sign of S, which is that model's doing and no prediction. Where heat excites about as many carriers as the doping gives, electrons and holes cancel in S, which then hangs on the gap and on the ratio of their times.

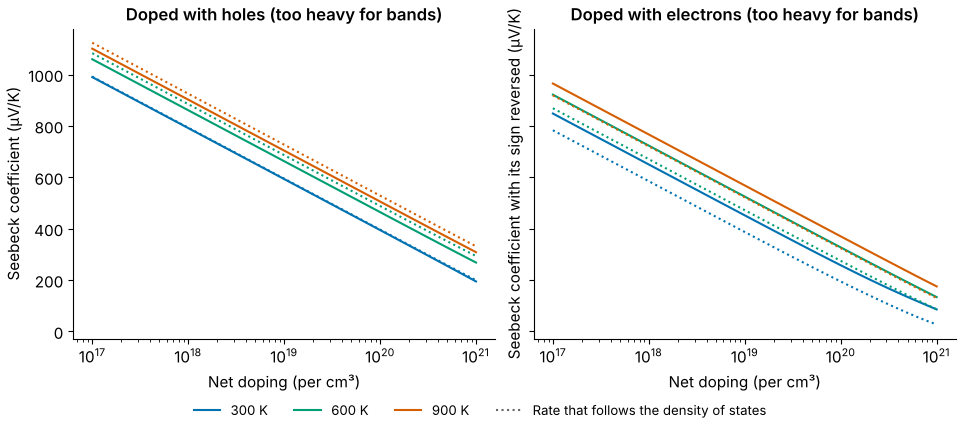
The Seebeck coefficient of La2Cr5O18 (S2) from its bands alone, for grains side by side. Solid lines give every carrier the same time between collisions, and dotted ones a rate of scattering in proportion to the density of states. Where the carriers are too heavy for bands, the values are only formal.

With holes, which are too heavy for band transport, so that these are formal values, BoltzTraP2's sums give the following, with S in μV/K:

| T (K) | Net doping per cm³ | Fermi level into the band (eV) | S xx | S yy | S zz | Mean S | Mean S in the second model | σ/τ (S/(m s)) |
| --- | --- | --- | --- | --- | --- | --- | --- | --- |
| 300 | 10¹⁷ | −0.260 | +1009 | +998 | +987 | +990 | +992 | 6.85×10¹³ |
| 300 | 3×10¹⁷ | −0.232 | +914 | +904 | +892 | +895 | +897 | 2.06×10¹⁴ |
| 300 | 10¹⁸ | −0.200 | +810 | +800 | +789 | +792 | +793 | 6.85×10¹⁴ |
| 300 | 3×10¹⁸ | −0.172 | +716 | +705 | +694 | +697 | +699 | 2.06×10¹⁵ |
| 300 | 10¹⁹ | −0.141 | +612 | +602 | +590 | +593 | +595 | 6.85×10¹⁵ |
| 300 | 3×10¹⁹ | −0.112 | +517 | +507 | +495 | +498 | +500 | 2.05×10¹⁶ |
| 300 | 10²⁰ | −0.081 | +413 | +403 | +391 | +395 | +396 | 6.79×10¹⁶ |
| 300 | 3×10²⁰ | −0.052 | +319 | +307 | +296 | +299 | +302 | 2.00×10¹⁷ |
| 300 | 10²¹ | −0.017 | +214 | +200 | +191 | +195 | +199 | 6.20×10¹⁷ |
| 600 | 10¹⁷ | −0.556 | +1075 | +1037 | +1061 | +1060 | +1083 | 4.63×10¹³ |
| 600 | 3×10¹⁷ | −0.499 | +980 | +942 | +967 | +965 | +988 | 1.39×10¹⁴ |
| 600 | 10¹⁸ | −0.437 | +877 | +839 | +863 | +861 | +885 | 4.63×10¹⁴ |
| 600 | 3×10¹⁸ | −0.380 | +782 | +744 | +768 | +766 | +790 | 1.39×10¹⁵ |
| 600 | 10¹⁹ | −0.318 | +678 | +640 | +665 | +663 | +686 | 4.62×10¹⁵ |
| 600 | 3×10¹⁹ | −0.261 | +584 | +546 | +570 | +568 | +592 | 1.39×10¹⁶ |
| 600 | 10²⁰ | −0.199 | +480 | +442 | +466 | +464 | +488 | 4.60×10¹⁶ |
| 600 | 3×10²⁰ | −0.141 | +386 | +347 | +372 | +370 | +394 | 1.37×10¹⁷ |
| 600 | 10²¹ | −0.074 | +283 | +242 | +270 | +268 | +294 | 4.40×10¹⁷ |
| 900 | 10¹⁷ | −0.862 | +1112 | +1092 | +1099 | +1101 | +1124 | 4.15×10¹³ |
| 900 | 3×10¹⁷ | −0.777 | +1017 | +997 | +1004 | +1006 | +1029 | 1.24×10¹⁴ |
| 900 | 10¹⁸ | −0.683 | +913 | +893 | +900 | +902 | +925 | 4.15×10¹⁴ |
| 900 | 3×10¹⁸ | −0.598 | +819 | +798 | +805 | +808 | +831 | 1.24×10¹⁵ |
| 900 | 10¹⁹ | −0.505 | +715 | +695 | +702 | +704 | +727 | 4.14×10¹⁵ |
| 900 | 3×10¹⁹ | −0.419 | +620 | +600 | +607 | +609 | +632 | 1.24×10¹⁶ |
| 900 | 10²⁰ | −0.326 | +517 | +496 | +503 | +506 | +529 | 4.14×10¹⁶ |
| 900 | 3×10²⁰ | −0.239 | +422 | +402 | +409 | +411 | +434 | 1.24×10¹⁷ |
| 900 | 10²¹ | −0.141 | +319 | +300 | +306 | +308 | +331 | 4.06×10¹⁷ |

With four different tenths of the k-points left out of the fit, the mean S at 300 K and 10¹⁹ holes per cm³ is +592.8, +592.3, +593.2 and +593.0.

With electrons, which are too heavy for band transport, so that these are formal values, BoltzTraP2's sums give the following, with S in μV/K:

| T (K) | Net doping per cm³ | Fermi level into the band (eV) | S xx | S yy | S zz | Mean S | Mean S in the second model | σ/τ (S/(m s)) |
| --- | --- | --- | --- | --- | --- | --- | --- | --- |
| 300 | 10¹⁷ | −0.193 | −834 | −852 | −845 | −848 | −783 | 7.43×10¹⁴ |
| 300 | 3×10¹⁷ | −0.164 | −740 | −757 | −751 | −753 | −688 | 2.23×10¹⁵ |
| 300 | 10¹⁸ | −0.133 | −636 | −653 | −647 | −650 | −585 | 7.43×10¹⁵ |
| 300 | 3×10¹⁸ | −0.105 | −541 | −559 | −552 | −555 | −490 | 2.23×10¹⁶ |
| 300 | 10¹⁹ | −0.073 | −438 | −455 | −449 | −452 | −387 | 7.41×10¹⁶ |
| 300 | 3×10¹⁹ | −0.044 | −344 | −361 | −355 | −358 | −294 | 2.21×10¹⁷ |
| 300 | 10²⁰ | −0.010 | −243 | −261 | −254 | −258 | −194 | 7.21×10¹⁷ |
| 300 | 3×10²⁰ | +0.027 | −156 | −174 | −168 | −171 | −109 | 2.04×10¹⁸ |
| 300 | 10²¹ | +0.079 | −71 | −85 | −83 | −86 | −27 | 5.43×10¹⁸ |
| 600 | 10¹⁷ | −0.452 | −919 | −920 | −922 | −922 | −869 | 4.66×10¹⁴ |
| 600 | 3×10¹⁷ | −0.395 | −824 | −825 | −827 | −827 | −774 | 1.40×10¹⁵ |
| 600 | 10¹⁸ | −0.333 | −720 | −722 | −723 | −723 | −670 | 4.65×10¹⁵ |
| 600 | 3×10¹⁸ | −0.276 | −626 | −627 | −628 | −629 | −576 | 1.40×10¹⁶ |
| 600 | 10¹⁹ | −0.214 | −522 | −523 | −525 | −525 | −472 | 4.64×10¹⁶ |
| 600 | 3×10¹⁹ | −0.156 | −428 | −429 | −430 | −430 | −378 | 1.39×10¹⁷ |
| 600 | 10²⁰ | −0.093 | −325 | −325 | −327 | −327 | −275 | 4.54×10¹⁷ |
| 600 | 3×10²⁰ | −0.031 | −234 | −231 | −234 | −234 | −182 | 1.29×10¹⁸ |
| 600 | 10²¹ | +0.045 | −141 | −129 | −137 | −134 | −86 | 3.61×10¹⁸ |
| 900 | 10¹⁷ | −0.736 | −975 | −960 | −974 | −965 | −919 | 3.10×10¹⁴ |
| 900 | 3×10¹⁷ | −0.650 | −880 | −865 | −879 | −870 | −824 | 9.29×10¹⁴ |
| 900 | 10¹⁸ | −0.557 | −776 | −762 | −776 | −767 | −720 | 3.10×10¹⁵ |
| 900 | 3×10¹⁸ | −0.472 | −681 | −667 | −681 | −672 | −626 | 9.29×10¹⁵ |
| 900 | 10¹⁹ | −0.378 | −578 | −563 | −577 | −568 | −522 | 3.09×10¹⁶ |
| 900 | 3×10¹⁹ | −0.293 | −483 | −469 | −483 | −474 | −427 | 9.24×10¹⁶ |
| 900 | 10²⁰ | −0.198 | −380 | −365 | −380 | −370 | −324 | 3.04×10¹⁷ |
| 900 | 3×10²⁰ | −0.110 | −288 | −271 | −287 | −276 | −230 | 8.78×10¹⁷ |
| 900 | 10²¹ | −0.005 | −191 | −169 | −188 | −175 | −130 | 2.58×10¹⁸ |

With four different tenths of the k-points left out of the fit, the mean S at 300 K and 10¹⁹ electrons per cm³ is −451.9, −451.5, −451.8 and −450.2.

### Limits

The error bar on a Seebeck coefficient from the bands alone is its largest change when a tenth of the k-points is left out of the fit. That covers the sampling alone, and not the functional or the model. No power factor is given for holes. The holes' conductivity mass is over 3 electron masses, so they would go only about an atomic spacing between collisions, and band transport doesn't describe them. No power factor is given for electrons. The electrons' conductivity mass is over 3 electron masses, so they would go only about an atomic spacing between collisions, and band transport doesn't describe them. The holes are so heavy that they may hop, and the Seebeck coefficient of a band then doesn't apply. The electrons are so heavy that they may hop, and the Seebeck coefficient of a band then doesn't apply. The bands are taken as rigid, and as they are at 0 K. Whether the crystal can be doped so far, or survives these temperatures, isn't decided here.
